# Raman spectra of a single crystal: Ba4SnW3O14, polymorph S1

The nominal charges in Ba4SnW3O14 are Ba +2, Sn +2, W +6 and O -2.

The modes are from r²SCAN+rVV10, and the response to a field from r²SCAN, in our DFT code.

A single crystal shows a mode's Raman tensor entry by entry. With the laser polarised along i and the analyser along j, a line's area goes as the square of the entry ij, summed over a degenerate mode's partners, times (ν₀ − ν)⁴ (n + 1)/ν, as in a powder. So turning the crystal sorts the lines by symmetry. The tensors are those calculated for the Raman spectrum, in the Cartesian axes of the relaxed cell, and are printed in its log.

The largest area is that of the mode at 852 cm⁻¹ (A′) in the geometry xx, where the squared entry is 68.3108 Å⁴/amu. With that as 100, at 532 nm and 300 K, the areas are:

| cm⁻¹ | Symmetry | xx | yy | zz | yz | xz | xy |
| --- | --- | --- | --- | --- | --- | --- | --- |
| 51.7 | A″ | 0.0 | 0.0 | 0.0 | 7.4 | 0.0 | 0.1 |
| 58.0 | A″ | 0.0 | 0.0 | 0.0 | 1.1 | 0.0 | 1.9 |
| 60.9 | A′ | 22.4 | 0.4 | 13.2 | 0.0 | 0.0 | 0.0 |
| 66.5 | A′ | 21.1 | 1.1 | 0.1 | 0.0 | 2.9 | 0.0 |
| 70.7 | A″ | 0.0 | 0.0 | 0.0 | 0.5 | 0.0 | 0.4 |
| 78.4 | A′ | 3.8 | 3.7 | 5.7 | 0.0 | 0.6 | 0.0 |
| 79.8 | A″ | 0.0 | 0.0 | 0.0 | 3.7 | 0.0 | 1.3 |
| 86.1 | A′ | 1.1 | 1.2 | 6.8 | 0.0 | 0.2 | 0.0 |
| 89.3 | A′ | 0.0 | 0.2 | 1.0 | 0.0 | 0.1 | 0.0 |
| 103.1 | A″ | 0.0 | 0.0 | 0.0 | 0.0 | 0.0 | 0.9 |
| 103.3 | A′ | 3.7 | 0.4 | 2.3 | 0.0 | 0.6 | 0.0 |
| 106.2 | A′ | 13.9 | 0.0 | 2.9 | 0.0 | 0.6 | 0.0 |
| 109.1 | A″ | 0.0 | 0.0 | 0.0 | 0.0 | 0.0 | 3.0 |
| 121.5 | A″ | 0.0 | 0.0 | 0.0 | 1.4 | 0.0 | 0.0 |
| 126.2 | A′ | 17.9 | 0.4 | 0.4 | 0.0 | 0.5 | 0.0 |
| 137.5 | A′ | 40.9 | 2.9 | 2.9 | 0.0 | 0.6 | 0.0 |
| 142.0 | A″ | 0.0 | 0.0 | 0.0 | 0.2 | 0.0 | 0.2 |
| 147.7 | A′ | 0.1 | 0.5 | 5.8 | 0.0 | 0.2 | 0.0 |
| 160.0 | A″ | 0.0 | 0.0 | 0.0 | 5.6 | 0.0 | 0.0 |
| 168.3 | A′ | 1.4 | 0.0 | 10.5 | 0.0 | 0.1 | 0.0 |
| 168.7 | A″ | 0.0 | 0.0 | 0.0 | 4.5 | 0.0 | 1.0 |
| 177.6 | A′ | 2.2 | 0.2 | 0.0 | 0.0 | 0.1 | 0.0 |
| 179.7 | A″ | 0.0 | 0.0 | 0.0 | 3.5 | 0.0 | 0.0 |
| 185.7 | A′ | 10.0 | 0.1 | 4.0 | 0.0 | 0.0 | 0.0 |
| 201.3 | A′ | 0.4 | 3.3 | 0.1 | 0.0 | 0.1 | 0.0 |
| 209.7 | A″ | 0.0 | 0.0 | 0.0 | 0.4 | 0.0 | 2.5 |
| 220.9 | A′ | 7.0 | 0.1 | 0.2 | 0.0 | 2.7 | 0.0 |
| 234.4 | A″ | 0.0 | 0.0 | 0.0 | 0.0 | 0.0 | 0.0 |
| 243.1 | A″ | 0.0 | 0.0 | 0.0 | 0.1 | 0.0 | 0.2 |
| 259.3 | A″ | 0.0 | 0.0 | 0.0 | 2.9 | 0.0 | 1.3 |
| 265.5 | A″ | 0.0 | 0.0 | 0.0 | 1.6 | 0.0 | 2.8 |
| 267.8 | A′ | 0.2 | 2.4 | 2.8 | 0.0 | 0.4 | 0.0 |
| 285.8 | A′ | 2.1 | 21.3 | 0.4 | 0.0 | 1.4 | 0.0 |
| 297.5 | A′ | 3.0 | 0.2 | 0.0 | 0.0 | 3.2 | 0.0 |
| 313.1 | A″ | 0.0 | 0.0 | 0.0 | 0.5 | 0.0 | 0.1 |
| 316.4 | A′ | 4.2 | 13.4 | 8.2 | 0.0 | 0.0 | 0.0 |
| 319.8 | A″ | 0.0 | 0.0 | 0.0 | 2.2 | 0.0 | 3.5 |
| 336.4 | A″ | 0.0 | 0.0 | 0.0 | 0.3 | 0.0 | 16.0 |
| 346.4 | A′ | 0.5 | 1.3 | 1.1 | 0.0 | 0.4 | 0.0 |
| 353.0 | A′ | 4.7 | 1.9 | 5.2 | 0.0 | 2.2 | 0.0 |
| 361.4 | A′ | 0.9 | 0.1 | 3.0 | 0.0 | 8.8 | 0.0 |
| 372.8 | A″ | 0.0 | 0.0 | 0.0 | 0.2 | 0.0 | 13.7 |
| 387.3 | A″ | 0.0 | 0.0 | 0.0 | 0.6 | 0.0 | 1.9 |
| 393.1 | A′ | 1.1 | 4.6 | 27.1 | 0.0 | 1.7 | 0.0 |
| 409.3 | A′ | 2.4 | 1.0 | 15.3 | 0.0 | 3.6 | 0.0 |
| 418.8 | A″ | 0.0 | 0.0 | 0.0 | 1.0 | 0.0 | 0.1 |
| 442.3 | A′ | 13.4 | 3.3 | 4.6 | 0.0 | 0.0 | 0.0 |
| 448.1 | A″ | 0.0 | 0.0 | 0.0 | 1.7 | 0.0 | 8.5 |
| 474.2 | A′ | 0.2 | 4.5 | 10.4 | 0.0 | 0.0 | 0.0 |
| 521.3 | A″ | 0.0 | 0.0 | 0.0 | 2.7 | 0.0 | 0.7 |
| 526.6 | A′ | 11.3 | 4.6 | 4.5 | 0.0 | 0.0 | 0.0 |
| 603.4 | A′ | 26.7 | 4.6 | 4.7 | 0.0 | 1.6 | 0.0 |
| 638.6 | A″ | 0.0 | 0.0 | 0.0 | 7.8 | 0.0 | 0.1 |
| 655.6 | A′ | 20.5 | 6.0 | 1.2 | 0.0 | 0.2 | 0.0 |
| 709.5 | A″ | 0.0 | 0.0 | 0.0 | 5.0 | 0.0 | 0.0 |
| 717.0 | A′ | 35.4 | 0.0 | 0.4 | 0.0 | 0.0 | 0.0 |
| 724.6 | A′ | 48.9 | 1.7 | 1.1 | 0.0 | 0.0 | 0.0 |
| 746.2 | A′ | 21.0 | 6.2 | 11.3 | 0.0 | 0.1 | 0.0 |
| 758.6 | A″ | 0.0 | 0.0 | 0.0 | 3.6 | 0.0 | 0.0 |
| 776.9 | A″ | 0.0 | 0.0 | 0.0 | 0.5 | 0.0 | 0.5 |
| 851.6 | A′ | 100.0 | 95.9 | 93.7 | 0.0 | 0.1 | 0.0 |
| 892.1 | A′ | 4.9 | 4.6 | 2.0 | 0.0 | 0.0 | 0.0 |
| 897.6 | A″ | 0.0 | 0.0 | 0.0 | 0.1 | 0.0 | 1.1 |

The polar modes' values are for transverse waves, and a geometry that makes a longitudinal or an oblique wave would shift them.

The Raman tensors are static ones, which hold for a laser well below the crystal's electronic transitions. On its k-mesh, r²SCAN+rVV10 gives a gap of 3.00 eV and a smallest direct gap of 3.18 eV. The r²SCAN run for the field gives a gap of 3.00 eV on its own mesh. HSE06 gives 3.73 eV, on the mesh of its run in a field. The laser's 2.33 eV is 0.67 eV below the smallest calculated gap, where the approach to resonance can already strengthen some lines more than others.

These gaps are only a guide to where absorption starts, since semilocal functionals tend to make gaps too small, a k-mesh can miss the band edges, and excitons are left out. The modes' frequencies and symmetries don't depend on the laser, but the strengths are those of scattering far from resonance, and a spectrum measured with this laser may have different ones.

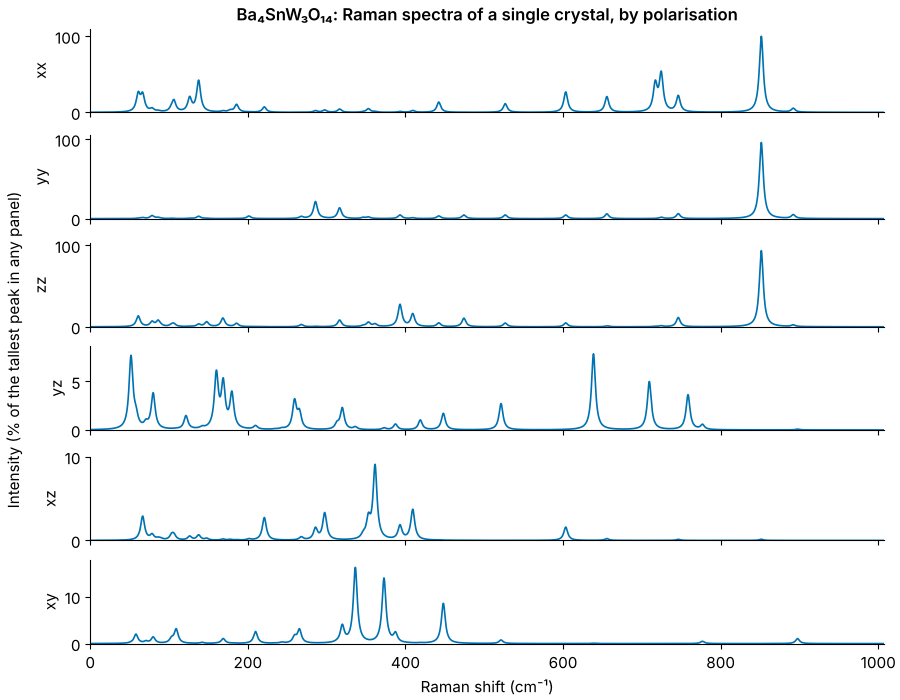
The Raman spectra of a single crystal of polymorph S1 of Ba4SnW3O14 at 532 nm and 300 K, with resonance left out. Each panel's two letters are the Cartesian axes along which the incoming and the scattered light are polarised, and each has its own scale. Lines are drawn 6 cm⁻¹ wide.
